# Powder patterns and thermal motion: LiErAlPbBr9, polymorph F1

DFT here is VASP in r²SCAN+rVV10.

The nominal charges in LiErAlPbBr9 are Li +1, Er +3, Al +3, Pb +2 and Br -1.

The phonons here are calculated in the learned interatomic potential that was used for the structure search.

A powder pattern is how a laboratory would recognise the phase. The lines' places follow from the cell by Bragg's law, λ = 2d sin θ, and their strengths from the structure factor F = Σ f·exp(−2π² g·U·g)·exp(2πi g·r), summed over the atoms. Here g is the reciprocal vector of length 1/d, r an atom's place, U its tensor of mean square displacements, and f its scattering strength. For X-rays f starts at the atomic number and falls with sin θ/λ, and for neutrons it's a fixed length, which doesn't grow with the atomic number. Both come from standard tables for neutral, natural atoms. The wavelength is set to λ = 1.5406 Å (copper Kα₁) throughout.

Polymorph F1's values are those of ordering F1-1 (P1, 26 atoms) alone. It stands for 100% of the weight at 300 K, which is its own and that of any other orderings that weren't calculated and are assigned to it. It is periodic, so disorder among the sites isn't included.

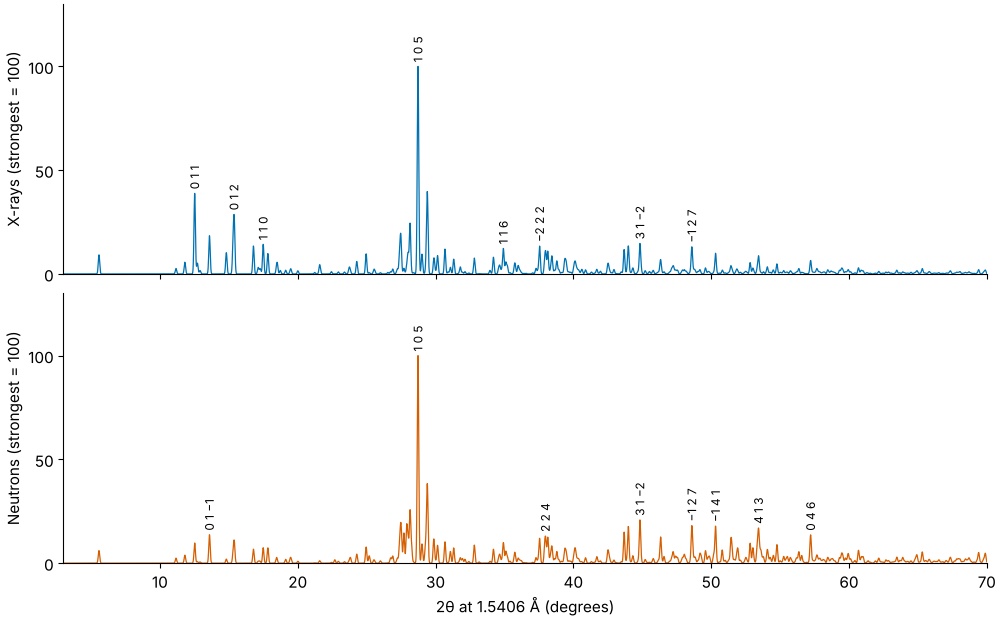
The calculated powder pattern of F1, for X-rays (top) and neutrons (bottom). Lines are given a full width of 0.12°, and some strong peaks are labelled, in the conventional cell of F1, by the reflection that adds the most at their top.

## Polymorph F1

DFT's static cell, in P1, has a = 7.010, b = 7.427 and c = 15.976 Å, with α = 84.1°, β = 79.4° and γ = 89.4°. The thermal strain comes from the learned potential's phonons in twelve strained cells. To first order it is the elastic compliance times Σ E·γ/V, where E is a mode's energy with its zero-point part, γ its Grüneisen tensor and V the volume. At 300 K that gives 0.94%, 1.37% and 1.40% along a, b and c. The cell then has a = 7.076, b = 7.528 and c = 16.200 Å, with α = 84.0°, β = 79.3° and γ = 89.5°, which is 3.7% larger in volume. The fractional coordinates are left as DFT's.

### Thermal motion

An atom of mass m has U = Σ E·e·e*/(m·ω²), averaged over the mesh's wave vectors and summed over the branches, where E is a mode's energy with its zero-point part and e the atom's part of its eigenvector. These come from the learned potential's harmonic phonons, on a mesh of 12×10×6. A finite mesh misses a little of the longest waves' motion. At 300 K the distinct sites have the following, in Å², with B = 8π²U for the mean.

| Element and Wyckoff letter | x | y | z | Least U | Middle | Greatest | Mean U | B |
| --- | --- | --- | --- | --- | --- | --- | --- | --- |
| Li a | 0.4653 | 0.1856 | 0.2834 | 0.0383 | 0.0429 | 0.0650 | 0.0487 | 3.85 |
| Li a | 0.9283 | 0.0540 | 0.3651 | 0.0415 | 0.0461 | 0.0658 | 0.0511 | 4.04 |
| Al a | 0.5241 | 0.5514 | 0.1002 | 0.0238 | 0.0264 | 0.0294 | 0.0265 | 2.10 |
| Al a | 0.2429 | 0.2109 | 0.8667 | 0.0228 | 0.0285 | 0.0322 | 0.0278 | 2.20 |
| Br a | 0.8101 | 0.0252 | 0.2201 | 0.0299 | 0.0345 | 0.0375 | 0.0340 | 2.68 |
| Br a | 0.9835 | 0.1236 | 0.9743 | 0.0273 | 0.0433 | 0.0480 | 0.0395 | 3.12 |
| Br a | 0.5049 | 0.0244 | 0.8697 | 0.0225 | 0.0394 | 0.0474 | 0.0364 | 2.88 |
| Br a | 0.9203 | 0.7409 | 0.7537 | 0.0236 | 0.0316 | 0.0490 | 0.0347 | 2.74 |
| Br a | 0.6360 | 0.5413 | 0.2295 | 0.0251 | 0.0286 | 0.0373 | 0.0303 | 2.40 |
| Br a | 0.0204 | 0.0376 | 0.5364 | 0.0195 | 0.0252 | 0.0357 | 0.0268 | 2.12 |
| Br a | 0.5681 | 0.1991 | 0.4312 | 0.0234 | 0.0319 | 0.0365 | 0.0306 | 2.42 |
| Br a | 0.7290 | 0.6983 | 0.4354 | 0.0200 | 0.0224 | 0.0401 | 0.0275 | 2.17 |
| Br a | 0.1811 | 0.5487 | 0.5338 | 0.0202 | 0.0249 | 0.0486 | 0.0312 | 2.47 |
| Br a | 0.1168 | 0.3637 | 0.3093 | 0.0297 | 0.0344 | 0.0362 | 0.0334 | 2.64 |
| Br a | 0.4802 | 0.8721 | 0.6413 | 0.0196 | 0.0252 | 0.0508 | 0.0319 | 2.52 |
| Br a | 0.3300 | 0.5084 | 0.8786 | 0.0249 | 0.0337 | 0.0490 | 0.0359 | 2.83 |
| Br a | 0.2631 | 0.7358 | 0.0980 | 0.0224 | 0.0419 | 0.0463 | 0.0369 | 2.91 |
| Br a | 0.6683 | 0.3714 | 0.6594 | 0.0237 | 0.0324 | 0.0407 | 0.0323 | 2.55 |
| Br a | 0.2758 | 0.8793 | 0.3240 | 0.0234 | 0.0287 | 0.0362 | 0.0294 | 2.32 |
| Br a | 0.1290 | 0.2152 | 0.7396 | 0.0264 | 0.0298 | 0.0499 | 0.0354 | 2.79 |
| Br a | 0.4444 | 0.2487 | 0.0909 | 0.0248 | 0.0311 | 0.0424 | 0.0328 | 2.59 |
| Br a | 0.7853 | 0.6343 | 0.9935 | 0.0250 | 0.0397 | 0.0501 | 0.0383 | 3.02 |
| Er a | 0.3782 | 0.8776 | 0.4798 | 0.0171 | 0.0248 | 0.0278 | 0.0232 | 1.84 |
| Er a | 0.8312 | 0.7031 | 0.5968 | 0.0189 | 0.0230 | 0.0286 | 0.0235 | 1.86 |
| Pb a | 0.0048 | 0.3518 | 0.1508 | 0.0240 | 0.0314 | 0.0411 | 0.0322 | 2.54 |
| Pb a | 0.7604 | 0.3892 | 0.8270 | 0.0256 | 0.0305 | 0.0393 | 0.0318 | 2.51 |

| T (K) | Mean U of Li | Mean U of Al | Mean U of Br | Mean U of Er | Mean U of Pb |
| --- | --- | --- | --- | --- | --- |
| 0 | 0.0128 | 0.0033 | 0.0031 | 0.0017 | 0.0020 |
| 100 | 0.0210 | 0.0100 | 0.0115 | 0.0080 | 0.0108 |
| 200 | 0.0348 | 0.0185 | 0.0223 | 0.0156 | 0.0214 |
| 300 | 0.0499 | 0.0272 | 0.0332 | 0.0234 | 0.0320 |
| 400 | 0.0655 | 0.0360 | 0.0441 | 0.0311 | 0.0426 |
| 600 | 0.0970 | 0.0537 | 0.0661 | 0.0466 | 0.0639 |
| 900 | 0.1447 | 0.0803 | 0.0991 | 0.0699 | 0.0958 |

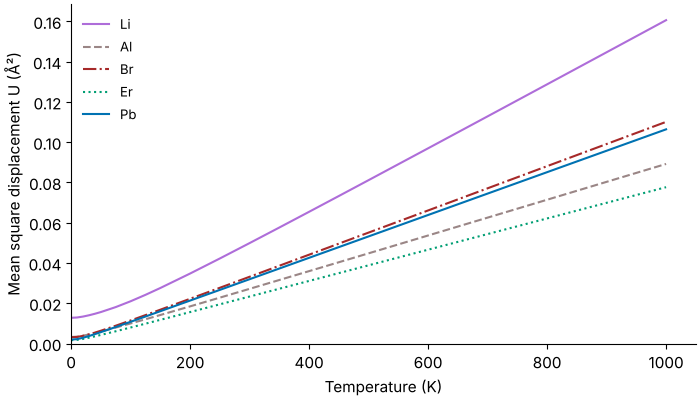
The harmonic mean square displacement along one direction in F1, averaged over directions and over each element's atoms. What remains at 0 K is zero-point motion.

### The strongest X-ray line, worked through

For 1 0 5, d = 3.1066 Å, so 2θ = 28.71° and sin θ/λ = 0.1609 per Å. Each element's sum is over its atoms in the calculated cell of 26, and holds their phases and thermal factors.

| Element | f (electrons) | Sum, real part | Imaginary part |
| --- | --- | --- | --- |
| Li | 1.86 | 0.693 | −1.525 |
| Al | 9.83 | 0.099 | −0.287 |
| Br | 29.56 | 4.523 | −13.416 |
| Er | 59.82 | 0.544 | −1.813 |
| Pb | 72.72 | 0.791 | −1.505 |

Adding f times each sum gives |F| = 660.1 electrons. The line's strength is |F|² times the number of equivalent reflections, 2, times the Lorentz and polarisation factor (1 + cos²2θ)/(sin²θ·cos θ) = 29.7. Neutrons have the same form without the factor 1 + cos²2θ.

### Lines

From 2θ = 3.1° to 70°, 307 distinct reflections reach 1% of the strongest for X-rays or for neutrons. These are the 150 strongest. Reflections that overlap are listed apart.

| h k l | d (Å) | 2θ (°) | Equivalents | X-ray F (electrons) | X-ray strength (strongest = 100) | Neutron F (fm) | Neutron strength (strongest = 100) |
| --- | --- | --- | --- | --- | --- | --- | --- |
| 0 0 1 | 15.8313 | 5.58 | 2 | 47.3 | 14.6 | 7.6 | 9.3 |
| 0 0 2 | 7.9157 | 11.17 | 2 | 50.9 | 4.2 | 9.6 | 3.7 |
| 0 1 0 | 7.4859 | 11.81 | 2 | 78.8 | 8.9 | 12.8 | 5.9 |
| 0 1 1 | 7.0618 | 12.52 | 2 | 219.2 | 61.3 | 21.5 | 14.9 |
| 1 0 0 | 6.9534 | 12.72 | 2 | 81.5 | 8.2 | 5.8 | 1.1 |
| 0 1 −1 | 6.5070 | 13.60 | 2 | 164.4 | 29.2 | 27.7 | 21.1 |
| 1 0 −1 | 5.9724 | 14.82 | 2 | 133.8 | 16.2 | 11.3 | 3.0 |
| 1 0 2 | 5.7814 | 15.31 | 2 | 162.9 | 22.5 | 17.9 | 7.0 |
| 0 1 2 | 5.7506 | 15.40 | 2 | 211.7 | 37.6 | 26.3 | 14.9 |
| 0 0 3 | 5.2771 | 16.79 | 2 | 174.1 | 21.3 | 23.9 | 10.4 |
| 0 1 −2 | 5.1730 | 17.13 | 2 | 84.4 | 4.8 | 8.7 | 1.3 |
| 1 −1 0 | 5.1248 | 17.29 | 2 | 69.2 | 3.2 | 4.3 | 0.3 |
| 1 1 0 | 5.0650 | 17.50 | 2 | 186.9 | 22.5 | 26.1 | 11.4 |
| 1 −1 1 | 4.9699 | 17.83 | 2 | 158.2 | 15.5 | 26.5 | 11.4 |
| 1 0 −2 | 4.8020 | 18.46 | 2 | 82.8 | 4.0 | 15.7 | 3.7 |
| −1 1 1 | 4.7867 | 18.52 | 2 | 105.8 | 6.4 | 7.7 | 0.9 |
| 1 1 2 | 4.7325 | 18.74 | 2 | 69.0 | 2.7 | 0.7 | 0.0 |
| 1 0 3 | 4.6371 | 19.12 | 2 | 72.7 | 2.8 | 14.3 | 2.9 |
| 0 1 3 | 4.5451 | 19.51 | 2 | 72.1 | 2.7 | 13.6 | 2.5 |
| 0 1 −3 | 4.1134 | 21.59 | 2 | 123.7 | 6.4 | 12.2 | 1.6 |
| 0 2 0 | 3.7429 | 23.75 | 2 | 107.3 | 3.9 | 10.4 | 1.0 |
| 0 2 1 | 3.7318 | 23.82 | 2 | 68.1 | 1.6 | 20.4 | 3.8 |
| 0 1 4 | 3.6624 | 24.28 | 2 | 170.6 | 9.5 | 27.5 | 6.7 |
| −1 1 3 | 3.5641 | 24.96 | 2 | 221.9 | 15.2 | 36.9 | 11.4 |
| 0 2 2 | 3.5309 | 25.20 | 2 | 44.5 | 0.6 | 19.4 | 3.1 |
| 1 1 4 | 3.4871 | 25.52 | 2 | 100.7 | 3.0 | 16.7 | 2.3 |
| 1 −2 0 | 3.3121 | 26.90 | 2 | 119.3 | 3.8 | 26.7 | 5.2 |
| 2 0 −1 | 3.2713 | 27.24 | 2 | 117.9 | 3.6 | 21.8 | 3.4 |
| 0 2 −2 | 3.2535 | 27.39 | 2 | 235.4 | 14.1 | 43.6 | 13.4 |
| 1 2 2 | 3.2432 | 27.48 | 2 | 303.3 | 23.2 | 55.3 | 21.4 |
| 1 −2 1 | 3.2385 | 27.52 | 2 | 100.8 | 2.6 | 29.6 | 6.1 |
| 1 −1 4 | 3.2343 | 27.56 | 2 | 35.2 | 0.3 | 22.9 | 3.7 |
| 0 2 3 | 3.2175 | 27.70 | 2 | 129.7 | 4.2 | 56.8 | 22.2 |
| 1 0 −4 | 3.1948 | 27.90 | 2 | 142.7 | 5.0 | 62.0 | 26.2 |
| 2 0 3 | 3.1868 | 27.98 | 2 | 107.2 | 2.8 | 19.8 | 2.7 |
| 2 −1 1 | 3.1827 | 28.01 | 2 | 231.4 | 12.9 | 47.8 | 15.4 |
| 2 −1 0 | 3.1675 | 28.15 | 2 | 396.5 | 37.6 | 73.9 | 36.5 |
| 2 1 2 | 3.1556 | 28.26 | 2 | 64.2 | 1.0 | 42.0 | 11.7 |
| 1 0 5 | 3.1066 | 28.71 | 2 | 660.1 | 100.0 | 124.6 | 100.0 |
| 1 2 −1 | 3.1026 | 28.75 | 2 | 548.3 | 68.8 | 100.3 | 64.6 |
| 2 −1 2 | 3.0752 | 29.01 | 2 | 259.1 | 15.1 | 47.5 | 14.2 |
| 1 −2 2 | 3.0496 | 29.26 | 2 | 60.8 | 0.8 | 39.9 | 9.9 |
| 1 2 3 | 3.0416 | 29.34 | 2 | 208.6 | 9.5 | 37.2 | 8.5 |
| −1 1 4 | 3.0396 | 29.36 | 2 | 190.2 | 7.9 | 34.9 | 7.5 |
| −2 1 1 | 3.0344 | 29.41 | 2 | 493.4 | 53.1 | 90.0 | 49.9 |
| 2 1 3 | 2.9898 | 29.86 | 2 | 143.0 | 4.3 | 43.5 | 11.3 |
| 2 0 −2 | 2.9862 | 29.90 | 2 | 202.6 | 8.6 | 36.3 | 7.8 |
| 2 1 −1 | 2.9620 | 30.15 | 2 | 259.8 | 14.0 | 47.4 | 13.2 |
| 0 2 −3 | 2.9113 | 30.69 | 2 | 308.2 | 18.9 | 52.8 | 15.9 |
| 0 2 4 | 2.8753 | 31.08 | 2 | 155.9 | 4.7 | 38.0 | 8.0 |
| 1 2 −2 | 2.8539 | 31.32 | 2 | 243.1 | 11.3 | 45.5 | 11.3 |
| −1 2 3 | 2.8121 | 31.80 | 2 | 147.5 | 4.0 | 26.5 | 3.7 |
| 1 −2 3 | 2.7986 | 31.95 | 2 | 86.2 | 1.4 | 25.5 | 3.4 |
| 1 2 4 | 2.7832 | 32.13 | 2 | 98.7 | 1.8 | 23.4 | 2.9 |
| 2 1 −2 | 2.7272 | 32.81 | 2 | 264.9 | 12.1 | 51.8 | 13.4 |
| −1 1 5 | 2.6196 | 34.20 | 2 | 284.4 | 12.7 | 47.2 | 10.3 |
| 2 0 5 | 2.5919 | 34.58 | 2 | 157.7 | 3.8 | 26.0 | 3.1 |
| 2 2 1 | 2.5853 | 34.67 | 2 | 135.6 | 2.8 | 22.3 | 2.2 |
| 1 1 6 | 2.5671 | 34.92 | 2 | 349.0 | 18.3 | 56.8 | 14.4 |
| 2 −2 1 | 2.5555 | 35.09 | 2 | 179.0 | 4.8 | 28.0 | 3.5 |
| 0 2 5 | 2.5540 | 35.11 | 2 | 164.2 | 4.0 | 34.1 | 5.1 |
| −1 2 4 | 2.5467 | 35.21 | 2 | 197.5 | 5.8 | 31.7 | 4.4 |
| 2 1 5 | 2.5103 | 35.74 | 2 | 217.3 | 6.8 | 39.7 | 6.8 |
| 0 3 1 | 2.5059 | 35.80 | 2 | 144.5 | 3.0 | 23.6 | 2.4 |
| 2 2 3 | 2.4925 | 36.00 | 2 | 189.6 | 5.1 | 27.2 | 3.1 |
| 2 −2 2 | 2.4850 | 36.12 | 2 | 137.9 | 2.7 | 21.3 | 1.9 |
| 1 −1 6 | 2.4096 | 37.29 | 2 | 161.8 | 3.4 | 29.1 | 3.4 |
| −2 2 2 | 2.3933 | 37.55 | 2 | 385.6 | 19.1 | 66.7 | 17.4 |
| 1 3 1 | 2.3707 | 37.92 | 2 | 267.0 | 8.9 | 54.9 | 11.6 |
| 2 2 4 | 2.3662 | 38.00 | 2 | 325.2 | 13.2 | 59.3 | 13.5 |
| 1 −3 0 | 2.3575 | 38.14 | 2 | 351.1 | 15.3 | 69.0 | 18.1 |
| −1 3 1 | 2.3445 | 38.36 | 2 | 148.4 | 2.7 | 34.5 | 4.5 |
| 1 3 0 | 2.3399 | 38.44 | 2 | 315.0 | 12.1 | 53.1 | 10.6 |
| 1 −3 1 | 2.3193 | 38.80 | 2 | 262.1 | 8.2 | 44.4 | 7.3 |
| 0 3 −2 | 2.3109 | 38.94 | 2 | 165.1 | 3.2 | 26.6 | 2.6 |
| −1 1 6 | 2.2870 | 39.37 | 2 | 277.5 | 8.9 | 49.1 | 8.7 |
| −1 3 2 | 2.2827 | 39.44 | 2 | 174.5 | 3.5 | 33.2 | 3.9 |
| 1 3 3 | 2.2797 | 39.50 | 2 | 197.1 | 4.5 | 35.5 | 4.5 |
| 3 1 1 | 2.2504 | 40.03 | 2 | 174.4 | 3.4 | 26.4 | 2.4 |
| −2 2 3 | 2.2491 | 40.06 | 2 | 149.4 | 2.5 | 30.4 | 3.2 |
| 1 1 7 | 2.2447 | 40.14 | 2 | 244.6 | 6.6 | 50.5 | 8.8 |
| 2 1 −4 | 2.2397 | 40.23 | 2 | 175.0 | 3.4 | 25.2 | 2.2 |
| 3 1 3 | 2.2052 | 40.89 | 2 | 154.2 | 2.5 | 30.3 | 3.1 |
| 1 1 −6 | 2.1643 | 41.70 | 2 | 161.0 | 2.6 | 35.7 | 4.1 |
| 3 1 −1 | 2.1262 | 42.48 | 2 | 185.2 | 3.3 | 38.2 | 4.6 |
| 3 1 4 | 2.1238 | 42.53 | 2 | 228.2 | 5.1 | 42.6 | 5.7 |
| 0 1 −7 | 2.1043 | 42.95 | 2 | 188.2 | 3.4 | 27.3 | 2.3 |
| 3 −1 4 | 2.0706 | 43.68 | 2 | 427.6 | 16.7 | 84.1 | 21.1 |
| 0 2 −6 | 2.0567 | 43.99 | 2 | 465.0 | 19.5 | 93.2 | 25.6 |
| 1 0 −7 | 2.0424 | 44.31 | 2 | 206.0 | 3.8 | 41.6 | 5.0 |
| 3 1 −2 | 2.0201 | 44.83 | 2 | 496.9 | 21.3 | 103.5 | 30.6 |
| 3 −1 5 | 1.9579 | 46.34 | 2 | 328.6 | 8.7 | 79.6 | 17.1 |
| −3 1 3 | 1.9483 | 46.58 | 2 | 143.6 | 1.6 | 43.0 | 4.9 |
| 1 1 −7 | 1.9227 | 47.24 | 2 | 243.5 | 4.6 | 53.0 | 7.3 |
| 2 −3 3 | 1.9160 | 47.41 | 2 | 156.0 | 1.9 | 33.9 | 3.0 |
| 1 3 6 | 1.9103 | 47.56 | 2 | 190.0 | 2.7 | 38.8 | 3.9 |
| 2 2 7 | 1.8919 | 48.05 | 2 | 204.7 | 3.1 | 49.7 | 6.2 |
| −1 2 7 | 1.8724 | 48.59 | 2 | 412.4 | 12.2 | 83.2 | 17.2 |
| 2 3 5 | 1.8717 | 48.60 | 2 | 326.5 | 7.7 | 60.5 | 9.1 |
| 2 3 −2 | 1.8694 | 48.67 | 2 | 167.5 | 2.0 | 46.2 | 5.3 |
| 1 −2 7 | 1.8631 | 48.84 | 2 | 158.2 | 1.8 | 38.6 | 3.7 |
| 0 2 −7 | 1.8511 | 49.18 | 2 | 181.7 | 2.3 | 46.1 | 5.2 |
| 1 2 8 | 1.8477 | 49.28 | 2 | 60.4 | 0.3 | 41.5 | 4.2 |
| 2 1 −6 | 1.8375 | 49.57 | 2 | 173.7 | 2.1 | 35.1 | 3.0 |
| 3 −1 6 | 1.8367 | 49.59 | 2 | 160.1 | 1.8 | 44.9 | 4.8 |
| 0 2 8 | 1.8312 | 49.75 | 2 | 123.9 | 1.0 | 33.8 | 2.7 |
| −3 1 4 | 1.8267 | 49.88 | 2 | 104.1 | 0.7 | 40.2 | 3.8 |
| 1 4 2 | 1.8167 | 50.18 | 2 | 100.8 | 0.7 | 48.7 | 5.6 |
| −1 4 1 | 1.8119 | 50.32 | 2 | 483.7 | 15.6 | 107.4 | 27.1 |
| −2 3 4 | 1.7961 | 50.79 | 2 | 125.6 | 1.0 | 55.7 | 7.2 |
| −3 2 3 | 1.7952 | 50.82 | 2 | 174.6 | 2.0 | 35.3 | 2.9 |
| 2 3 6 | 1.7754 | 51.43 | 2 | 290.9 | 5.4 | 76.3 | 13.2 |
| 3 1 7 | 1.7740 | 51.47 | 2 | 47.9 | 0.1 | 41.4 | 3.9 |
| 2 3 −3 | 1.7728 | 51.51 | 2 | 148.2 | 1.4 | 51.1 | 5.9 |
| 1 4 −1 | 1.7609 | 51.88 | 2 | 180.5 | 2.0 | 41.2 | 3.8 |
| 0 0 9 | 1.7590 | 51.94 | 2 | 126.9 | 1.0 | 62.3 | 8.6 |
| 2 −3 5 | 1.7317 | 52.83 | 2 | 381.3 | 8.7 | 82.7 | 14.8 |
| 3 3 2 | 1.7254 | 53.03 | 2 | 209.1 | 2.6 | 63.6 | 8.7 |
| 4 −1 1 | 1.7168 | 53.32 | 2 | 143.7 | 1.2 | 48.7 | 5.1 |
| 4 −1 2 | 1.7160 | 53.34 | 2 | 129.4 | 1.0 | 37.5 | 3.0 |
| 3 −1 7 | 1.7150 | 53.38 | 2 | 202.3 | 2.4 | 44.5 | 4.2 |
| 3 3 3 | 1.7139 | 53.42 | 2 | 188.5 | 2.1 | 48.5 | 5.0 |
| 4 1 3 | 1.7130 | 53.45 | 2 | 389.7 | 8.8 | 83.7 | 14.9 |
| 4 0 4 | 1.7126 | 53.46 | 2 | 180.9 | 1.9 | 39.8 | 3.4 |
| 3 −3 1 | 1.7101 | 53.54 | 2 | 94.7 | 0.5 | 50.1 | 5.3 |
| 0 4 −3 | 1.7079 | 53.62 | 2 | 117.8 | 0.8 | 56.9 | 6.8 |
| −1 2 8 | 1.7028 | 53.79 | 2 | 144.9 | 1.2 | 38.4 | 3.1 |
| 1 −2 8 | 1.6948 | 54.07 | 2 | 243.2 | 3.3 | 51.6 | 5.5 |
| 4 0 −1 | 1.6943 | 54.08 | 2 | 166.6 | 1.6 | 40.6 | 3.4 |
| 3 3 0 | 1.6883 | 54.29 | 2 | 121.8 | 0.8 | 40.9 | 3.5 |
| 2 1 −7 | 1.6747 | 54.77 | 2 | 365.5 | 7.3 | 78.3 | 12.5 |
| 0 2 9 | 1.6610 | 55.26 | 2 | 177.8 | 1.7 | 38.6 | 3.0 |
| 3 1 8 | 1.6535 | 55.53 | 2 | 152.7 | 1.2 | 47.0 | 4.4 |
| −3 3 2 | 1.6482 | 55.73 | 2 | 181.3 | 1.7 | 41.4 | 3.4 |
| 2 −3 6 | 1.6308 | 56.37 | 2 | 249.6 | 3.2 | 59.3 | 6.9 |
| 2 −1 9 | 1.6257 | 56.57 | 2 | 148.0 | 1.1 | 51.8 | 5.2 |
| 0 4 6 | 1.6088 | 57.22 | 2 | 433.1 | 9.3 | 100.8 | 19.4 |
| 2 0 −8 | 1.5974 | 57.66 | 2 | 267.2 | 3.5 | 51.6 | 5.0 |
| 4 2 4 | 1.5778 | 58.45 | 2 | 231.5 | 2.5 | 43.5 | 3.5 |
| −4 2 1 | 1.5569 | 59.31 | 2 | 241.4 | 2.7 | 46.7 | 3.9 |
| 2 0 10 | 1.5533 | 59.46 | 2 | 266.7 | 3.2 | 55.9 | 5.6 |
| 2 4 −2 | 1.5513 | 59.54 | 2 | 231.8 | 2.4 | 47.9 | 4.1 |
| −4 1 3 | 1.5470 | 59.73 | 2 | 186.0 | 1.6 | 44.0 | 3.4 |
| 4 2 5 | 1.5419 | 59.94 | 2 | 217.7 | 2.1 | 51.3 | 4.7 |
| 2 −4 4 | 1.5248 | 60.69 | 2 | 313.1 | 4.3 | 69.5 | 8.4 |
| −4 2 2 | 1.5172 | 61.02 | 2 | 210.3 | 1.9 | 47.8 | 3.9 |
| 0 4 −6 | 1.4557 | 63.90 | 2 | 190.6 | 1.4 | 48.6 | 3.8 |
| 2 1 11 | 1.4276 | 65.31 | 2 | 285.1 | 3.0 | 64.2 | 6.4 |
| −4 3 3 | 1.3529 | 69.41 | 2 | 311.9 | 3.2 | 72.7 | 7.6 |
| 2 5 −1 | 1.3447 | 69.90 | 2 | 289.1 | 2.7 | 69.1 | 6.8 |

## Limits

As a test, six supercells were drawn from the harmonic phonons' own distribution of displacements, with zero-point motion. This is the rms force that the harmonic constants miss in them, as a share of the whole, at the first of 100, 300 and 600 K where it passes 40%. A large share need not shift an element's mean frequency much.

| T (K) | All atoms of F1 | Li | Al | Br | Er | Pb |
| --- | --- | --- | --- | --- | --- | --- |
| 300 | 32% | 59% | 25% | 33% | 25% | 33% |
| 600 | 65% | 93% | 36% | 64% | 35% | 48% |

Texture, absorption, anomalous scattering and diffuse scattering are left out. Each ordering is periodic, so lines that come only from its order would be weaker, broader or absent in a disordered sample. With the force constants interpolated between the supercell's own wave vectors, F1 has imaginary modes down to 0.11i THz, which are left out of any sum that meets them. At q = (−1/8, 1/16, 1/16) in the conventional cell's reciprocal axes, interpolation gives 0.11i THz, and a supercell that holds that wave vector gives 0.23 THz. So that mode is an artefact of the interpolation. In F1 65% of the rms force at 600 K isn't harmonic, so its values at that temperature and above are rough. For Li in F1 59% of the rms force isn't harmonic at 300 K, so that element's motion is rough from there. No separate long-range electric term is added to the phonons, so the splitting of longitudinal from transverse optical modes is missing at Γ and rough near it.
